# Growing a film: the amorphous limit and substrates: Na4SrTe2F2, polymorph F1

The nominal charges in Na4SrTe2F2 are Na +1, Sr +2, Te -2 and F -1.

Five copies of S1, of 108 atoms each, were melted in the learned potential at 2500 K, which is superheated and no melting point, and held there for 8 ps. Each liquid was relaxed as it stood, and also cooled from 1875 to 500 K at 43 K/ps and then relaxed.

To melt it, the crystal was expanded and heated in steps. The slowest element's mean square displacement in each step, as the median of the five, and then in each held liquid over its second half:
```
1200 K  0.46 Å²
1600 K  0.72 Å²
2000 K  2.83 Å²
2500 K  10.00 Å²
in the liquids: 12.4 14.5 13.7 10.1 9.1 Å²
```

Energies in meV/atom at 0 K. Strongest Bragg peak (S1 has 1.00; above 0.5 not counted as a glass). Share of the nominal anions bonded to another one.
```
melt  quench   E - E(S1)  V/V(S1)  Bragg peak  paired anions
   1  at once     +109.3     1.22        0.16           0.00
   2  at once     +105.3     1.19        0.20           0.00
   3  at once     +101.6     1.17        0.18           0.00
   4  at once     +111.8     1.21        0.14           0.00
   5  at once     +112.3     1.17        0.16           0.00
   1  cooled       +89.8     1.18        0.21           0.00
   2  cooled       +94.2     1.19        0.18           0.00
   3  cooled       +94.8     1.17        0.20           0.00
   4  cooled       +93.2     1.19        0.17           0.00
   5  cooled       +99.2     1.18        0.31           0.00
at once: 5 glasses, lowest +101.6, mean +108.1, standard deviation 4.6
cooled: 5 glasses, lowest +89.8, mean +94.2, standard deviation 3.4
```

The samples are small and were cooled in picoseconds, so a real amorphous film would lie lower, and the limit is an upper bound. The standard deviation is between melts, and leaves out the error of the potential. Only lattices were compared, with nothing calculated of the interface or of reactions at it. Matches in large cells often arise by chance.

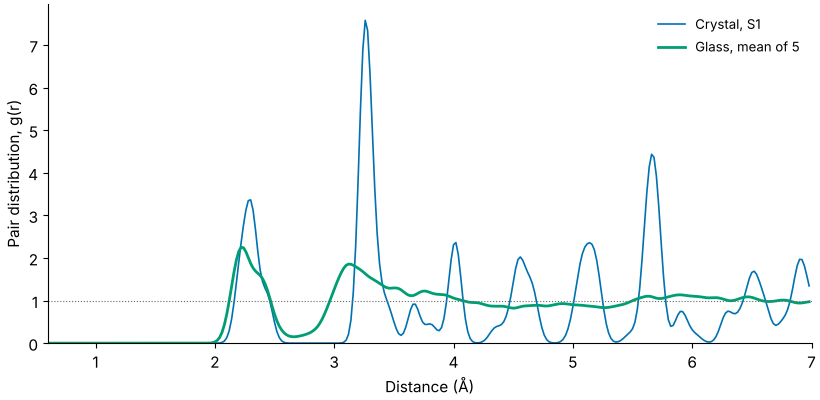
The pair distribution of all atoms in S1 and in the cooled glasses, broadened by 0.05 Å.

Each close polymorph's matches follow. Planes are indexed in the conventional cell on the first line, and a positive strain stretches the film.

```
F1: Cmcm, a b c 4.560 26.261 6.612, angles 90.0 90.0 90.0, from DFT, at this ordering's positions with shared sites taken as one
substrate  face        film plane  cells, film:substrate  area (Å²)  film's strains (%)
CdTe       (1 1 0)     (0 1 0)                       1:1       30.1  +1.16 -1.34
MgF2       (1 1 0)     (0 1 0)                       2:3       59.1  -0.32 -1.72
TiO2       (1 1 0)     (0 1 0)                       2:3       57.4  -1.98 -2.91
CaF2       (1 1 0)     (0 1 0)                       2:3       62.1  +2.81 +0.26
Cu         (1 1 1)     (0 1 0)                      2:11       60.4  +2.81 -2.58
MgO        (0 0 1)     (1 1 0)                      1:10       87.6  +0.12 -0.66
substrates that match: 7 of 29, the first 6 shown
```

```
F2: Pm, a b c 13.941 4.650 19.006, angles 90.0 103.0 90.0, from DFT, at this ordering's positions with shared sites taken as one
substrate  face        film plane  cells, film:substrate  area (Å²)  film's strains (%)
KBr        (0 0 1)     (0 0 1)                       1:3       64.1  -0.53 -0.60
CdTe       (0 0 1)     (0 0 1)                       1:3       63.8  -0.74 -0.80
MgF2       (0 0 1)     (0 0 1)                       1:3       63.3  -1.12 -1.18
TiO2       (0 0 1)     (0 0 1)                       1:3       63.0  -1.38 -1.45
Al2O3      (0 1 -1 2)  (1 0 -1)                      1:4       97.2  +2.14 -2.02
substrates that match: 5 of 29
```

Those substrates' conventional cells, in Å, as relaxed in r²SCAN+rVV10:
```
CdTe     F-43m     6.523 6.523 6.523
MgF2     P4_2/mnm  4.595 4.595 3.030
TiO2     P4_2/mnm  4.583 4.583 2.951
CaF2     Fm-3m     5.413 5.413 5.413
Cu       Fm-3m     3.561 3.561 3.561
MgO      Fm-3m     4.187 4.187 4.187
KBr      Fm-3m     6.537 6.537 6.537
Al2O3    R-3c      4.750 4.750 12.962
```
